# Bound pairs of defects: K3Np5Br28, polymorph S101

The nominal charges in K3Np5Br28 are K +1, Np +5 and Br -1.

Defects of opposite charge attract, and two antisites that undo each other can sit side by side. So the cheapest neutral exchanges or pairs of vacancies were put in one cell and relaxed, the first on its chosen site and the second on the nearest site of its kind. A vacancy near its own interstitial wasn't tried. Such a pair may heal, but where it doesn't it can be much cheaper than the two apart. Such a cell is neutral, but its dipole still meets its images. That is taken away as for two point charges, of the size that the two have when apart, in the static permittivity, and half of it joins the error bar, taken at their nominal charges if those are larger.

The supercell of 72 atoms, the settings of VASP's r²SCAN+rVV10+U, the formation energy and the crystal's chemical potentials are those of the native point defects. There the perfect cell's energy was −1682.9824 eV (for the second sampling −1682.9790 stands in, from the defects' median shift), and the band edges gave E_v = −0.557 eV and a gap of 0.03 eV. The host has a rearranged form that is 1.30 eV lower in this supercell. Any relaxed cell here may have gained up to that, which the error bars leave out; that form's relaxation hadn't ended, so its true gain is larger still.

The charge corrections rest on a permittivity of 200 that was only roughly fitted to the supercells' potentials, whose error adds 0.090 q² eV to each error bar in quadrature.

## The K-on-Np antisite with the Np-on-K antisite

The two sites are 4.42 Å apart in the perfect crystal. VASP printed this energy after each step of the relaxation, in eV, and then these last iterations.

```
   1 F= -.16776264E+04 E0= -.16776262E+04  d E =-.523355E-03  mag=     3.9947
   1 F= -.16794496E+04 E0= -.16794487E+04  d E =-.167945E+04  mag=     4.0000
   2 F= -.16805188E+04 E0= -.16805174E+04  d E =-.168052E+04  mag=     4.0871
   3 F= -.16812747E+04 E0= -.16812742E+04  d E =-.168127E+04  mag=     4.0287
   4 F= -.16817526E+04 E0= -.16817524E+04  d E =-.168175E+04  mag=     3.9946
   5 F= -.16819918E+04 E0= -.16819918E+04  d E =-.168199E+04  mag=     3.9999
   6 F= -.16821584E+04 E0= -.16821578E+04  d E =-.168216E+04  mag=     3.9632
   7 F= -.16822502E+04 E0= -.16822498E+04  d E =-.168225E+04  mag=     3.9800
   8 F= -.16823059E+04 E0= -.16823059E+04  d E =-.168231E+04  mag=     3.9982
   9 F= -.16823502E+04 E0= -.16823499E+04  d E =-.168235E+04  mag=     3.9852
  10 F= -.16823002E+04 E0= -.16823001E+04  d E =-.168230E+04  mag=     3.9951
  11 F= -.16823954E+04 E0= -.16823953E+04  d E =-.168240E+04  mag=     3.9972
  12 F= -.16824225E+04 E0= -.16824225E+04  d E =-.168242E+04  mag=     3.9999
  13 F= -.16824555E+04 E0= -.16824555E+04  d E =-.168246E+04  mag=     4.0000
  14 F= -.16824572E+04 E0= -.16824572E+04  d E =-.168246E+04  mag=     4.0000
  15 F= -.16824973E+04 E0= -.16824973E+04  d E =-.168250E+04  mag=     4.0000
  16 F= -.16824097E+04 E0= -.16824097E+04  d E =-.168241E+04  mag=     4.0000
  17 F= -.16825150E+04 E0= -.16825150E+04  d E =-.168251E+04  mag=     4.0000
  18 F= -.16825316E+04 E0= -.16825316E+04  d E =-.168253E+04  mag=     4.0000
  19 F= -.16825493E+04 E0= -.16825493E+04  d E =-.168255E+04  mag=     4.0000
  20 F= -.16825341E+04 E0= -.16825341E+04  d E =-.168253E+04  mag=     4.0000
  21 F= -.16825617E+04 E0= -.16825617E+04  d E =-.168256E+04  mag=     4.0000
  22 F= -.16825055E+04 E0= -.16825055E+04  d E =-.168251E+04  mag=     4.0000
  23 F= -.16825783E+04 E0= -.16825783E+04  d E =-.168258E+04  mag=     4.0000
  24 F= -.16825623E+04 E0= -.16825623E+04  d E =-.168256E+04  mag=     4.0000
  25 F= -.16825923E+04 E0= -.16825923E+04  d E =-.168259E+04  mag=     4.0001
  26 F= -.16825916E+04 E0= -.16825916E+04  d E =-.168259E+04  mag=     4.0000
  27 F= -.16825926E+04 E0= -.16825926E+04  d E =-.168259E+04  mag=     4.0000
  28 F= -.16824743E+04 E0= -.16824743E+04  d E =-.168247E+04  mag=     4.0000
  29 F= -.16826086E+04 E0= -.16826086E+04  d E =-.168261E+04  mag=     4.0000
  30 F= -.16826140E+04 E0= -.16826140E+04  d E =-.168261E+04  mag=     4.0000
  31 F= -.16825734E+04 E0= -.16825731E+04  d E =-.168257E+04  mag=     4.0000
  32 F= -.16826384E+04 E0= -.16826384E+04  d E =-.168264E+04  mag=     4.0000
  33 F= -.16826266E+04 E0= -.16826266E+04  d E =-.168263E+04  mag=     4.0000
   1 F= -.16826797E+04 E0= -.16826797E+04  d E =-.334514E-05  mag=     4.0000
   1 F= -.16826520E+04 E0= -.16826520E+04  d E =-.438744E-04  mag=     5.9988
   1 F= -.16826890E+04 E0= -.16826889E+04  d E =-.168269E+04  mag=     5.9983
   2 F= -.16827027E+04 E0= -.16827026E+04  d E =-.168270E+04  mag=     5.9979
   3 F= -.16827004E+04 E0= -.16827003E+04  d E =-.168270E+04  mag=     5.9941
   4 F= -.16826902E+04 E0= -.16826900E+04  d E =-.168269E+04  mag=     5.9901
   5 F= -.16826830E+04 E0= -.16826827E+04  d E =-.168268E+04  mag=     5.9880
   6 F= -.16827191E+04 E0= -.16827190E+04  d E =-.168272E+04  mag=     5.9948
   7 F= -.16826829E+04 E0= -.16826829E+04  d E =-.168268E+04  mag=     5.9995
   8 F= -.16827283E+04 E0= -.16827282E+04  d E =-.168273E+04  mag=     5.9975
   9 F= -.16827210E+04 E0= -.16827209E+04  d E =-.168272E+04  mag=     5.9996
  10 F= -.16827024E+04 E0= -.16827024E+04  d E =-.168270E+04  mag=     5.9999
  11 F= -.16827166E+04 E0= -.16827166E+04  d E =-.168272E+04  mag=     5.9997
  12 F= -.16826783E+04 E0= -.16826779E+04  d E =-.168268E+04  mag=     5.9772
  13 F= -.16827310E+04 E0= -.16827310E+04  d E =-.168273E+04  mag=     5.9995
  14 F= -.16827059E+04 E0= -.16827059E+04  d E =-.168271E+04  mag=     5.9990
  15 F= -.16827336E+04 E0= -.16827336E+04  d E =-.168273E+04  mag=     5.9996
   1 F= -.16827364E+04 E0= -.16827364E+04  d E =-.189119E-04  mag=     5.9996
   1 F= -.16827341E+04 E0= -.16827341E+04  d E =-.916657E-05  mag=     5.9998
   1 F= -.16827408E+04 E0= -.16827408E+04  d E =-.106571E-04  mag=     5.9998

       N       E                     dE             d eps       ncg     rms          rms(c)
DAV:   1    -0.168274080836E+04   -0.16827E+04   -0.38841E-04   675   0.601E-02    0.234E-02
DAV:   2    -0.168274082439E+04   -0.16024E-04   -0.17213E-04   675   0.414E-02    0.199E-02
DAV:   3    -0.168274083085E+04   -0.64659E-05   -0.69725E-05   630   0.243E-02
   1 F= -.16827408E+04 E0= -.16827408E+04  d E =-.106571E-04  mag=     5.9998

  free  energy   TOTEN  =     -1682.74083085 eV
  energy  without entropy=    -1682.74082020  energy(sigma->0) =    -1682.74082553
```

With the other k-point the same atoms gave this.

```
   1 F= -.16828384E+04 E0= -.16828370E+04  d E =-.274648E-02  mag=     6.0000
```

Among the native defects, the two relaxed states gave these values.

| State | E_defect − E_perfect (eV) | Far atoms' constant (V) | E_corr (eV) | E_f against the pure elements, at E_F = 0 (eV) |
|---|---|---|---|---|
| K-on-Np antisite at −4 | 80.198 | −0.129 | −0.396 | 9.49 |
| Np-on-K antisite at +4 | −81.856 | −0.174 | 0.814 | −10.73 |

The pair's cell lies −1682.7408 − (−1682.9824) = 0.242 eV from the perfect one, and its largest force ended at 0.083 eV/Å. The last 19 of those steps, a run of their own, and the second sampling of k took 198 min of wall time on 60 CPU cores. Far apart the two are cheapest at charges −4 and +4, where they cost (80.198) + (−0.396) + (−81.856) + (0.814) = −1.240 eV, counting each one's difference and its correction. Two such point charges attract by 0.276 eV among their images and by 0.261 eV alone, so +0.015 eV is added to the pair's cell. Their binding energy is −1.240 − (0.257) = −1.50 ± 3.40 eV, where a positive value means that they attract. The error bar covers the k-points, the corrections and the three relaxations, and leaves out strain between images and the functional. An exchange adds and removes nothing, so the pair costs 0.26 eV under any conditions.

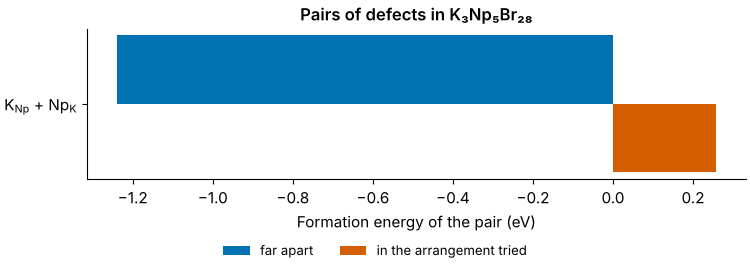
Each neutral pair's formation energy with its two defects far apart, and with the second on the nearest site of its kind to the first one's chosen site, which needn't be the closest pair in the crystal. The difference is their binding energy. A subscript is the site.

One arrangement of each pair was tried: the first defect on its chosen site, and the second on the nearest to that, which needn't be its own best. Another may bind more strongly.
